# Band edges against the vacuum: Sr2SnB12O21, polymorph F1

The nominal charges in Sr2SnB12O21 are Sr +2, Sn +2, B +3 and O -2.

## Set-up

The slabs are cut from polymorph F1, in its state F1-1, as DFT relaxed it. The slabs are those of the surface energies, with the same indices.

A crystal's levels have no zero of their own, so a slab ties them to the vacuum. A thin slab's own levels are moved by its faces and by confinement, so the crystal's edges are carried into it instead, by the potential at the cores of the atoms in its middle. The ionisation energy runs from the valence top to the vacuum, and the electron affinity from the conduction bottom. Both depend on the face, through its dipole.

## The crystal

In r²SCAN+rVV10 on a 4×4×3 mesh, VASP printed the potential at each atom's core, and the levels at the k-points of the two edges:

```
 average (electrostatic) potential at core
       1 -28.3235       2 -28.6284       3 -28.2730       4 -28.5891       5 -28.3410
       6 -28.6118       7 -28.4861       8 -28.7316       9 -28.4939      10 -28.7337
      11 -28.4185      12 -28.6616      13-118.2913      14-119.2428      15-118.2605
      16-119.3406      17-117.8641      18-118.3418      19-118.3154      20-118.1461
      21-119.3280      22-118.2011      23-119.2533      24-118.1936      25-118.3002
      26-118.2703      27-118.7332      28-118.1338      29-119.3382      30-119.3294
      31-118.1283      32-118.7679      33-118.2205      34 -58.3993      35 -58.5117
      36 -79.7358

 k-point    21 :       0.5000    0.5000    0.3333
  band No.  band energies     occupation 
     96       3.8325      2.00000
     97       3.9804      2.00000
     98       5.0267      2.00000
     99      10.3278      0.00000
    100      10.9451      0.00000
    101      11.4162      0.00000

 k-point    19 :       0.0000    0.5000    0.3333
  band No.  band energies     occupation 
     96       3.8766      2.00000
     97       4.0214      2.00000
     98       4.9599      2.00000
     99      10.1034      0.00000
    100      10.9953      0.00000
    101      11.6238      0.00000
```

The highest filled level is 5.027 eV and the lowest empty one 10.103, on the crystal's own zero. The band structure of this state, which has more k-points and is given with its DFT results, found its top 0.000 eV above the mesh's, so at 5.027 eV, and a gap of 5.076.

## The (001) face

The slab has 72 atoms in 2 repeats of the crystal, and as cut is 15.5 Å thick. No thicker one was run in DFT.

This is VASP's electrostatic energy of an electron, averaged over planes, on the slab's own zero. Each pair is a height above the slab's middle in Å and the energy in eV.

```
−14.95 7.128; −14.45 7.129; −13.95 7.129; −13.45 7.128; −12.95 7.128; −12.45 7.127; −11.95 7.126; −11.45 7.124; −10.95 7.122; −10.45 7.120; −9.95 7.116; −9.45 7.102; −8.95 7.028; −8.45 6.579; −7.95 3.638; −7.45 −2.881; −6.95 −9.498; −6.45 −10.392; −5.95 −1.158; −5.45 0.636; −4.95 −2.152; −4.45 −6.988; −3.95 −10.061; −3.45 −6.232; −2.95 −0.409; −2.45 −1.228; −1.95 −5.939; −1.45 −11.245; −0.95 −8.071; −0.45 −1.341; 0.05 −0.461; 0.55 −4.140; 1.05 −9.506; 1.55 −11.449; 2.05 −4.898; 2.55 −1.261; 3.05 −3.978; 3.55 −8.385; 4.05 −12.790; 4.55 −7.029; 5.05 −1.619; 5.55 −2.069; 6.05 −4.890; 6.55 −11.217; 7.05 −13.578; 7.55 −3.234; 8.05 1.776; 8.55 4.385; 9.05 4.815; 9.55 4.894; 10.05 4.910; 10.55 4.912; 11.05 4.912; 11.55 4.909; 12.05 4.907; 12.55 4.904; 13.05 4.902; 13.55 4.900; 14.05 4.899; 14.55 4.898; 15.05 4.898
```

The vacuum level, read 1.5 Å from the cell's edge, is 7.129 eV below the slab and 4.899 above it. It changes by 0.002 eV over the next 0.7 Å inward.

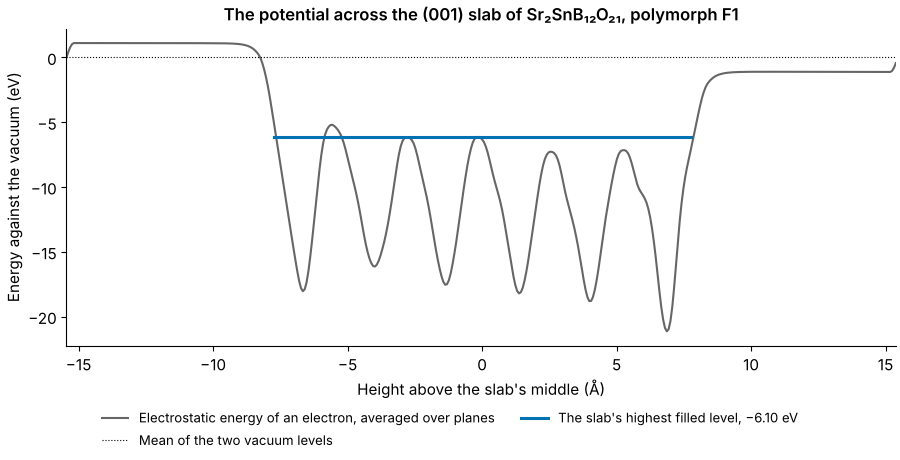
The potential across the (001) slab in r²SCAN+rVV10, with the slab's own highest filled level. The step at the cell's edge is the dipole correction.

VASP printed the potential at each atom's core, and the levels at the k-points of the slab's highest filled one and its lowest empty one:

```
 average (electrostatic) potential at core
       1 -32.9471       2 -32.1548       3 -32.6884       4 -32.8468       5 -32.8778
       6 -33.1696       7 -33.4161       8 -33.1840       9 -33.3535      10 -33.8788
      11 -33.8658      12 -33.8102      13 -34.2296      14 -34.4924      15 -34.7090
      16 -34.4096      17 -34.7141      18 -34.9634      19 -35.1600      20 -34.8432
      21 -35.3074      22 -35.2058      23 -35.9420      24 -35.7370      25-122.2343
      26-121.8617      27-122.4303      28-122.2707      29-123.0251      30-123.2865
      31-122.4234      32-123.5498      33-123.6470      34-123.0731      35-123.0162
      36-122.8381      37-123.4221      38-122.9937      39-124.1701      40-124.3117
      41-123.4280      42-123.9323      43-123.4278      44-123.4099      45-123.7505
      46-124.9038      47-125.0839      48-124.1868      49-124.0218      50-124.1176
      51-124.4538      52-124.4558      53-125.5850      54-125.5157      55-124.8120
      56-124.7594      57-124.2934      58-124.9395      59-124.6818      60-125.8759
      61-126.0080      62-126.1713      63-125.7071      64-125.7074      65-125.3249
      66-123.6384      67 -63.7570      68 -63.4869      69 -64.3952      70 -65.0465
      71 -84.8035      72 -86.4770

 k-point     5 :      -0.3333    0.3333    0.0000
  band No.  band energies     occupation 
    194      -0.3601      2.00000
    195      -0.1550      2.00000
    196      -0.0879      2.00000
    197       2.5769      0.00000
    198       3.6144      0.00000
    199       4.0404      0.00000

 k-point     3 :       0.0000    0.3333    0.0000
  band No.  band energies     occupation 
    194      -0.3497      2.00000
    195      -0.2539      2.00000
    196      -0.1775      2.00000
    197       2.5435      0.00000
    198       3.7292      0.00000
    199       3.9406      0.00000
```

The potential at each atom's core, in eV, is compared with that at the same site of the crystal. The atoms marked as inner give the shift between the two zeros, and the others show how far the face's influence reaches.

| Atom | Height (Å) | In the slab | In the crystal | Shift | Inner |
| --- | --- | --- | --- | --- | --- |
| O 25 | −7.68 | −122.234 | −119.243 | −2.992 |  |
| O 26 | −7.39 | −121.862 | −119.329 | −2.532 |  |
| O 27 | −6.95 | −122.430 | −118.270 | −4.160 |  |
| B 1 | −6.94 | −32.947 | −28.323 | −4.624 |  |
| B 2 | −6.88 | −32.155 | −28.612 | −3.543 |  |
| O 28 | −6.77 | −122.271 | −118.134 | −4.137 |  |
| Sr 67 | −6.67 | −63.757 | −58.399 | −5.358 |  |
| B 3 | −6.59 | −32.688 | −28.662 | −4.027 |  |
| O 29 | −6.47 | −123.025 | −117.864 | −5.161 |  |
| O 30 | −6.39 | −123.287 | −118.291 | −4.995 |  |
| B 4 | −6.38 | −32.847 | −28.273 | −4.574 |  |
| O 31 | −5.53 | −122.423 | −118.300 | −4.123 |  |
| O 32 | −5.05 | −123.550 | −119.338 | −4.212 |  |
| O 33 | −4.75 | −123.647 | −119.253 | −4.394 |  |
| B 5 | −4.48 | −32.878 | −28.494 | −4.384 |  |
| O 34 | −4.25 | −123.073 | −118.315 | −4.758 |  |
| B 6 | −4.17 | −33.170 | −28.628 | −4.541 |  |
| O 35 | −4.14 | −123.016 | −118.342 | −4.674 |  |
| Sr 68 | −3.99 | −63.487 | −58.512 | −4.975 |  |
| B 7 | −3.80 | −33.416 | −28.732 | −4.684 |  |
| O 36 | −3.63 | −122.838 | −118.128 | −4.710 |  |
| B 8 | −3.58 | −33.184 | −28.419 | −4.765 |  |
| O 37 | −3.53 | −123.422 | −118.733 | −4.689 |  |
| O 38 | −2.92 | −122.994 | −118.201 | −4.793 |  |
| O 39 | −2.42 | −124.170 | −119.328 | −4.842 | yes |
| O 40 | −2.08 | −124.312 | −119.341 | −4.971 | yes |
| B 9 | −1.81 | −33.353 | −28.341 | −5.012 | yes |
| O 41 | −1.59 | −123.428 | −118.221 | −5.207 | yes |
| B 10 | −1.49 | −33.879 | −28.734 | −5.145 | yes |
| O 42 | −1.47 | −123.932 | −118.768 | −5.164 | yes |
| Sn 71 | −1.43 | −84.803 | −79.736 | −5.068 | yes |
| B 11 | −1.11 | −33.866 | −28.589 | −5.277 | yes |
| O 43 | −1.08 | −123.428 | −118.194 | −5.234 | yes |
| B 12 | −0.91 | −33.810 | −28.486 | −5.324 | yes |
| O 44 | −0.90 | −123.410 | −118.146 | −5.264 | yes |
| O 45 | −0.25 | −123.751 | −118.260 | −5.490 | yes |
| O 46 | 0.25 | −124.904 | −119.243 | −5.661 | yes |
| O 47 | 0.57 | −125.084 | −119.329 | −5.754 | yes |
| B 13 | 0.85 | −34.230 | −28.323 | −5.906 | yes |
| O 48 | 1.10 | −124.187 | −118.270 | −5.916 | yes |
| B 14 | 1.19 | −34.492 | −28.612 | −5.881 | yes |
| O 49 | 1.28 | −124.022 | −118.134 | −5.888 | yes |
| Sr 69 | 1.35 | −64.395 | −58.399 | −5.996 | yes |
| B 15 | 1.55 | −34.709 | −28.662 | −6.047 | yes |
| O 50 | 1.62 | −124.118 | −117.864 | −6.254 | yes |
| B 16 | 1.74 | −34.410 | −28.273 | −6.137 | yes |
| O 51 | 1.77 | −124.454 | −118.291 | −6.162 | yes |
| O 52 | 2.40 | −124.456 | −118.300 | −6.156 | yes |
| O 53 | 2.95 | −125.585 | −119.338 | −6.247 |  |
| O 54 | 3.28 | −125.516 | −119.253 | −6.262 |  |
| B 17 | 3.53 | −34.714 | −28.494 | −6.220 |  |
| O 55 | 3.79 | −124.812 | −118.315 | −6.497 |  |
| Sr 70 | 3.86 | −65.046 | −58.512 | −6.535 |  |
| B 18 | 3.88 | −34.963 | −28.628 | −6.335 |  |
| O 56 | 4.00 | −124.759 | −118.342 | −6.418 |  |
| O 57 | 4.21 | −124.293 | −118.128 | −6.165 |  |
| B 19 | 4.25 | −35.160 | −28.732 | −6.428 |  |
| B 20 | 4.40 | −34.843 | −28.419 | −6.425 |  |
| O 58 | 4.51 | −124.939 | −118.733 | −6.206 |  |
| O 59 | 5.07 | −124.682 | −118.201 | −6.481 |  |
| O 60 | 5.63 | −125.876 | −119.328 | −6.548 |  |
| O 61 | 5.93 | −126.008 | −119.341 | −6.667 |  |
| B 21 | 6.18 | −35.307 | −28.341 | −6.966 |  |
| B 23 | 6.62 | −35.942 | −28.589 | −7.353 |  |
| B 22 | 6.69 | −35.206 | −28.734 | −6.472 |  |
| O 62 | 6.73 | −126.171 | −118.221 | −7.951 |  |
| O 63 | 6.88 | −125.707 | −118.768 | −6.939 |  |
| B 24 | 6.90 | −35.737 | −28.486 | −7.251 |  |
| O 64 | 6.92 | −125.707 | −118.194 | −7.514 |  |
| Sn 72 | 7.03 | −86.477 | −79.736 | −6.741 |  |
| O 65 | 7.05 | −125.325 | −118.146 | −7.179 |  |
| O 66 | 7.75 | −123.638 | −118.260 | −5.378 |  |

The 24 inner atoms' mean shift is −5.573 eV, with a scatter of 0.064 about a slope that, if it went on, would drop 2.32 eV from the middle to a side.

No band edges are taken from this face, since its two sides differ, and its middle holds a field of about 0.3 V/Å, in a slab 16 Å thick. Its own highest filled level lies 7.22 and 4.99 eV under the vacuum below and above.

## The (101) face

The slab has 72 atoms in 2 repeats of the crystal, and as cut is 11.7 Å thick. No thicker one was run in DFT.

This is VASP's electrostatic energy of an electron, averaged over planes, on the slab's own zero. Each pair is a height above the slab's middle in Å and the energy in eV.

```
−13.05 6.365; −12.55 6.365; −12.05 6.366; −11.55 6.366; −11.05 6.367; −10.55 6.367; −10.05 6.367; −9.55 6.367; −9.05 6.366; −8.55 6.363; −8.05 6.357; −7.55 6.343; −7.05 6.283; −6.55 5.943; −6.05 3.675; −5.55 −2.426; −5.05 −1.764; −4.55 −1.562; −4.05 −6.983; −3.55 −6.846; −3.05 −3.688; −2.55 −2.808; −2.05 −7.489; −1.55 −7.952; −1.05 −4.854; −0.55 −6.266; −0.05 −9.494; 0.45 −8.087; 0.95 −3.674; 1.45 −6.945; 1.95 −9.183; 2.45 −7.424; 2.95 −4.430; 3.45 −8.206; 3.95 −9.437; 4.45 −6.811; 4.95 −4.502; 5.45 −7.074; 5.95 −3.410; 6.45 1.480; 6.95 2.908; 7.45 3.215; 7.95 3.278; 8.45 3.288; 8.95 3.287; 9.45 3.284; 9.95 3.281; 10.45 3.279; 10.95 3.278; 11.45 3.276; 11.95 3.275; 12.45 3.275; 12.95 3.274
```

The vacuum level, read 1.5 Å from the cell's edge, is 6.366 eV below the slab and 3.275 above it. It changes by 0.002 eV over the next 0.7 Å inward.

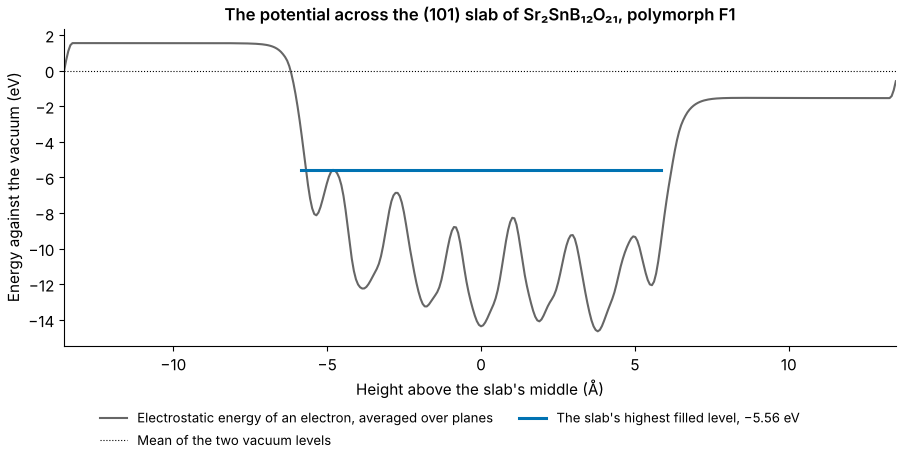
The potential across the (101) slab in r²SCAN+rVV10, with the slab's own highest filled level. The step at the cell's edge is the dipole correction.

VASP printed the potential at each atom's core, and the levels at the k-points of the slab's highest filled one and its lowest empty one:

```
 average (electrostatic) potential at core
       1 -34.2909       2 -35.2760       3 -33.0518       4 -33.9691       5 -35.4707
       6 -34.5498       7 -35.1865       8 -35.0922       9 -33.9546      10 -34.9177
      11 -35.0994      12 -34.8844      13 -35.6237      14 -35.3502      15 -35.8069
      16 -35.5218      17 -35.5788      18 -35.4487      19 -35.8139      20 -35.4657
      21 -36.3588      22 -36.7460      23 -35.7963      24 -36.6454      25-124.0599
      26-123.6231      27-125.1477      28-121.8017      29-123.7447      30-126.3501
      31-124.6913      32-123.3750      33-125.0137      34-125.1669      35-124.2270
      36-124.7411      37-125.0609      38-124.5291      39-126.1756      40-123.9854
      41-124.5384      42-125.0413      43-124.9861      44-126.2648      45-124.8227
      46-125.9648      47-125.2738      48-125.3588      49-125.4127      50-125.4028
      51-126.2842      52-125.1918      53-126.7518      54-125.2897      55-125.4039
      56-125.4521      57-126.5131      58-125.7113      59-125.9084      60-125.1854
      61-126.6925      62-127.0858      63-125.9887      64-125.0837      65-126.8648
      66-126.3503      67 -64.4427      68 -65.0993      69 -65.8387      70 -66.1794
      71 -86.3381      72 -87.5536

 k-point     1 :       0.0000    0.0000    0.0000
  band No.  band energies     occupation 
    194      -1.7204      2.00000
    195      -1.2768      2.00000
    196      -0.7439      2.00000
    197       1.6498      0.00000
    198       2.5220      0.00000
    199       2.8572      0.00000

 k-point     3 :       0.0000    0.5000    0.0000
  band No.  band energies     occupation 
    194      -1.7064      2.00000
    195      -1.2806      2.00000
    196      -0.7443      2.00000
    197       1.4834      0.00000
    198       2.7901      0.00000
    199       3.0234      0.00000
```

The potential at each atom's core, in eV, is compared with that at the same site of the crystal. The atoms marked as inner give the shift between the two zeros, and the others show how far the face's influence reaches.

| Atom | Height (Å) | In the slab | In the crystal | Shift | Inner |
| --- | --- | --- | --- | --- | --- |
| O 25 | −5.71 | −124.060 | −119.338 | −4.722 |  |
| B 1 | −5.51 | −34.291 | −28.662 | −5.629 |  |
| O 28 | −5.44 | −121.802 | −118.342 | −3.460 |  |
| O 27 | −5.38 | −125.148 | −118.291 | −6.856 |  |
| O 26 | −5.29 | −123.623 | −118.270 | −5.353 |  |
| B 3 | −5.07 | −33.052 | −28.628 | −4.423 |  |
| B 2 | −4.52 | −35.276 | −28.323 | −6.953 |  |
| Sr 67 | −4.18 | −64.443 | −58.512 | −5.931 |  |
| O 29 | −4.01 | −123.745 | −118.201 | −5.544 |  |
| O 31 | −4.00 | −124.691 | −117.864 | −6.827 |  |
| B 4 | −3.98 | −33.969 | −28.273 | −5.696 |  |
| O 30 | −3.96 | −126.350 | −119.243 | −7.107 |  |
| B 5 | −3.68 | −35.471 | −28.589 | −6.882 |  |
| O 32 | −3.49 | −123.375 | −119.253 | −4.122 |  |
| O 33 | −3.46 | −125.014 | −118.221 | −6.793 |  |
| O 34 | −3.36 | −125.167 | −118.146 | −7.021 |  |
| O 35 | −3.04 | −124.227 | −118.134 | −6.093 |  |
| B 6 | −2.97 | −34.550 | −28.341 | −6.209 |  |
| B 7 | −2.67 | −35.187 | −28.612 | −6.575 |  |
| B 8 | −2.15 | −35.092 | −28.486 | −6.606 | yes |
| O 36 | −2.13 | −124.741 | −118.300 | −6.441 | yes |
| B 9 | −2.11 | −33.955 | −28.732 | −5.223 | yes |
| O 37 | −2.06 | −125.061 | −119.328 | −5.733 | yes |
| O 38 | −2.03 | −124.529 | −118.194 | −6.335 | yes |
| O 39 | −1.68 | −126.176 | −119.329 | −6.846 | yes |
| O 40 | −1.61 | −123.985 | −118.315 | −5.670 | yes |
| Sr 68 | −1.51 | −65.099 | −58.399 | −6.700 | yes |
| O 41 | −1.39 | −124.538 | −118.733 | −5.805 | yes |
| O 42 | −1.23 | −125.041 | −118.768 | −6.273 | yes |
| B 10 | −0.99 | −34.918 | −28.494 | −6.424 | yes |
| B 11 | −0.84 | −35.099 | −28.734 | −6.366 | yes |
| O 43 | −0.30 | −124.986 | −118.260 | −6.726 | yes |
| B 12 | −0.26 | −34.884 | −28.419 | −6.466 | yes |
| B 13 | −0.21 | −35.624 | −28.662 | −6.962 | yes |
| O 44 | −0.19 | −126.265 | −119.338 | −6.927 | yes |
| O 45 | −0.18 | −124.823 | −118.128 | −6.694 | yes |
| Sn 71 | 0.14 | −86.338 | −79.736 | −6.602 | yes |
| O 46 | 0.21 | −125.965 | −119.341 | −6.624 | yes |
| O 47 | 0.27 | −125.274 | −118.270 | −7.003 | yes |
| O 48 | 0.52 | −125.359 | −118.291 | −7.067 | yes |
| O 49 | 0.64 | −125.413 | −118.342 | −7.071 | yes |
| B 14 | 0.89 | −35.350 | −28.323 | −7.027 | yes |
| B 15 | 1.02 | −35.807 | −28.628 | −7.178 | yes |
| O 50 | 1.61 | −125.403 | −118.201 | −7.202 | yes |
| B 16 | 1.62 | −35.522 | −28.273 | −7.249 | yes |
| B 17 | 1.69 | −35.579 | −28.589 | −6.990 | yes |
| O 51 | 1.70 | −126.284 | −119.243 | −7.041 | yes |
| O 52 | 1.70 | −125.192 | −117.864 | −7.328 | yes |
| Sr 69 | 2.06 | −65.839 | −58.512 | −7.327 |  |
| O 53 | 2.08 | −126.752 | −119.253 | −7.499 | yes |
| O 54 | 2.17 | −125.290 | −118.221 | −7.069 | yes |
| O 55 | 2.43 | −125.404 | −118.146 | −7.258 |  |
| O 56 | 2.60 | −125.452 | −118.134 | −7.318 |  |
| B 18 | 2.75 | −35.449 | −28.341 | −7.108 |  |
| B 19 | 2.94 | −35.814 | −28.612 | −7.202 |  |
| B 21 | 3.49 | −36.359 | −28.732 | −7.627 |  |
| B 20 | 3.52 | −35.466 | −28.486 | −6.980 |  |
| O 58 | 3.53 | −125.711 | −119.328 | −6.383 |  |
| O 57 | 3.59 | −126.513 | −118.300 | −8.213 |  |
| O 59 | 3.66 | −125.908 | −118.194 | −7.715 |  |
| O 60 | 3.92 | −125.185 | −119.329 | −5.856 |  |
| Sr 70 | 4.00 | −66.179 | −58.399 | −7.780 |  |
| O 61 | 4.16 | −126.692 | −118.315 | −8.377 |  |
| O 62 | 4.33 | −127.086 | −118.733 | −8.353 |  |
| B 22 | 4.48 | −36.746 | −28.494 | −8.252 |  |
| O 63 | 4.52 | −125.989 | −118.768 | −7.221 |  |
| B 24 | 5.20 | −36.645 | −28.419 | −8.227 |  |
| B 23 | 5.24 | −35.796 | −28.734 | −7.063 |  |
| O 65 | 5.49 | −126.865 | −118.128 | −8.737 |  |
| O 64 | 5.50 | −125.084 | −118.260 | −6.823 |  |
| Sn 72 | 5.62 | −87.554 | −79.736 | −7.818 |  |
| O 66 | 5.90 | −126.350 | −119.341 | −7.010 |  |

The 31 inner atoms' mean shift is −6.682 eV, with a scatter of 0.317 about a slope that, if it went on, would drop 1.73 eV from the middle to a side.

No band edges are taken from this face, since its two sides differ, and its middle holds a field of about 0.3 V/Å, in a slab 12 Å thick. Its own highest filled level lies 7.11 and 4.02 eV under the vacuum below and above.

## The (011) face

The slab has 72 atoms in 2 repeats of the crystal, and as cut is 9.5 Å thick. No thicker one was run in DFT.

This is VASP's electrostatic energy of an electron, averaged over planes, on the slab's own zero. Each pair is a height above the slab's middle in Å and the energy in eV.

```
−11.94 6.062; −11.44 6.062; −10.94 6.063; −10.44 6.063; −9.94 6.064; −9.44 6.065; −8.94 6.066; −8.44 6.066; −7.94 6.067; −7.44 6.067; −6.94 6.065; −6.44 6.051; −5.94 5.957; −5.44 5.312; −4.94 0.472; −4.44 −8.310; −3.94 −7.371; −3.44 −9.244; −2.94 −7.815; −2.44 −6.487; −1.94 −7.785; −1.44 −2.370; −0.94 −6.808; −0.44 −7.842; 0.06 −2.434; 0.56 −6.559; 1.06 −7.802; 1.56 −6.637; 2.06 −8.978; 2.56 −5.810; 3.06 −7.864; 3.56 −6.867; 4.06 −4.043; 4.56 −8.157; 5.06 −5.440; 5.56 1.260; 6.06 2.933; 6.56 3.297; 7.06 3.383; 7.56 3.402; 8.06 3.407; 8.56 3.407; 9.06 3.406; 9.56 3.405; 10.06 3.405; 10.56 3.404; 11.06 3.403; 11.56 3.403; 12.06 3.403
```

The vacuum level, read 1.5 Å from the cell's edge, is 6.063 eV below the slab and 3.404 above it. It changes by 0.001 eV over the next 0.7 Å inward.

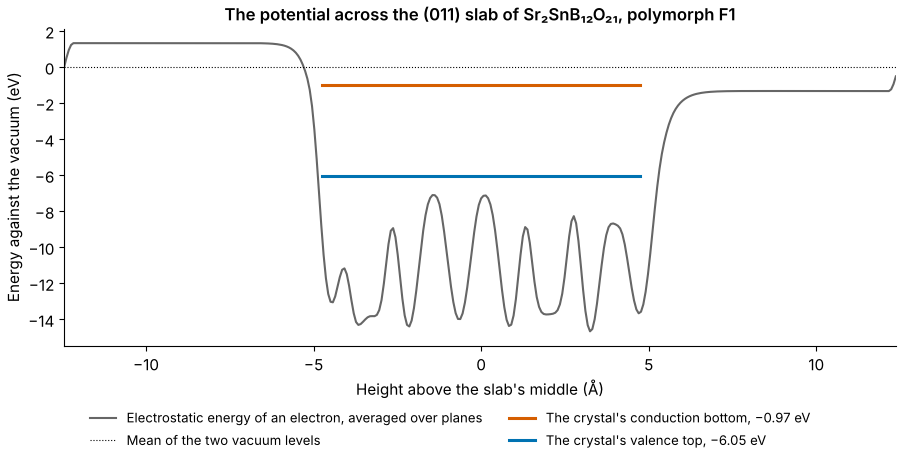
The potential across the (011) slab in r²SCAN+rVV10, with the crystal's band edges placed on it. The step at the cell's edge is the dipole correction.

VASP printed the potential at each atom's core, and the levels at the k-points of the slab's highest filled one and its lowest empty one:

```
 average (electrostatic) potential at core
       1 -35.0170       2 -34.9437       3 -34.9811       4 -35.1280       5 -35.0592
       6 -34.9825       7 -35.0511       8 -35.0810       9 -34.9955      10 -34.6134
      11 -34.5729      12 -34.7992      13 -34.5881      14 -34.8864      15 -34.7564
      16 -35.1484      17 -34.9480      18 -34.9589      19 -34.8911      20 -34.8609
      21 -35.2669      22 -34.4091      23 -34.2916      24 -34.2148      25-124.4569
      26-124.4987      27-124.3615      28-124.3889      29-124.4394      30-124.4908
      31-126.3261      32-126.3805      33-126.2969      34-125.4384      35-125.4712
      36-125.5408      37-124.4576      38-124.5784      39-125.0290      40-124.4822
      41-124.5183      42-124.6662      43-124.5232      44-124.1522      45-124.4536
      46-124.5822      47-124.6765      48-124.6099      49-125.2559      50-124.6316
      51-124.3577      52-125.7525      53-125.7255      54-125.7523      55-125.5878
      56-125.4376      57-125.3973      58-124.5231      59-124.6459      60-124.9747
      61-125.1085      62-124.4409      63-124.5184      64-123.7240      65-122.6683
      66-122.5940      67 -64.8899      68 -64.7350      69 -65.5059      70 -65.6360
      71 -86.1081      72 -86.3300

 k-point     2 :       0.3333    0.0000    0.0000
  band No.  band energies     occupation 
    194      -1.7532      2.00000
    195      -1.5733      2.00000
    196      -1.3509      2.00000
    197       2.6550      0.00000
    198       3.2481      0.00000
    199       3.5007      0.00000

 k-point     1 :       0.0000    0.0000    0.0000
  band No.  band energies     occupation 
    194      -1.7099      2.00000
    195      -1.6092      2.00000
    196      -1.4664      2.00000
    197       2.5093      0.00000
    198       3.1189      0.00000
    199       3.3901      0.00000
```

The potential at each atom's core, in eV, is compared with that at the same site of the crystal. The atoms marked as inner give the shift between the two zeros, and the others show how far the face's influence reaches.

| Atom | Height (Å) | In the slab | In the crystal | Shift | Inner |
| --- | --- | --- | --- | --- | --- |
| O 27 | −4.58 | −124.362 | −118.221 | −6.141 |  |
| O 25 | −4.58 | −124.457 | −118.270 | −6.187 |  |
| O 26 | −4.56 | −124.499 | −118.315 | −6.183 |  |
| O 28 | −4.46 | −124.389 | −118.768 | −5.621 |  |
| O 29 | −4.44 | −124.439 | −118.342 | −6.098 |  |
| O 30 | −4.42 | −124.491 | −118.134 | −6.357 |  |
| B 2 | −4.35 | −34.944 | −28.486 | −6.458 |  |
| B 1 | −4.33 | −35.017 | −28.273 | −6.744 |  |
| B 3 | −4.33 | −34.981 | −28.419 | −6.563 |  |
| O 32 | −3.70 | −126.380 | −119.253 | −7.127 |  |
| O 33 | −3.69 | −126.297 | −119.341 | −6.956 |  |
| O 31 | −3.69 | −126.326 | −119.329 | −6.997 |  |
| B 4 | −3.41 | −35.128 | −28.732 | −6.396 |  |
| B 5 | −3.40 | −35.059 | −28.662 | −6.398 |  |
| B 6 | −3.39 | −34.983 | −28.589 | −6.393 |  |
| B 9 | −3.34 | −34.995 | −28.734 | −6.262 |  |
| B 7 | −3.33 | −35.051 | −28.628 | −6.423 |  |
| B 8 | −3.32 | −35.081 | −28.612 | −6.469 |  |
| O 34 | −3.04 | −125.438 | −119.328 | −6.110 |  |
| O 36 | −3.03 | −125.541 | −119.338 | −6.203 |  |
| O 35 | −3.03 | −125.471 | −119.243 | −6.228 |  |
| O 37 | −2.23 | −124.458 | −118.146 | −6.311 | yes |
| O 38 | −2.22 | −124.578 | −118.291 | −6.287 | yes |
| O 39 | −2.20 | −125.029 | −118.733 | −6.296 | yes |
| O 40 | −2.11 | −124.482 | −118.260 | −6.222 | yes |
| O 41 | −2.10 | −124.518 | −118.201 | −6.317 | yes |
| O 42 | −2.07 | −124.666 | −118.300 | −6.366 | yes |
| B 10 | −1.97 | −34.613 | −28.341 | −6.272 | yes |
| B 11 | −1.97 | −34.573 | −28.323 | −6.249 | yes |
| B 12 | −1.96 | −34.799 | −28.494 | −6.305 | yes |
| O 43 | −0.67 | −124.523 | −118.194 | −6.330 | yes |
| Sr 67 | −0.66 | −64.890 | −58.512 | −6.378 | yes |
| O 44 | −0.66 | −124.152 | −117.864 | −6.288 | yes |
| Sn 71 | −0.65 | −86.108 | −79.736 | −6.372 | yes |
| Sr 68 | −0.65 | −64.735 | −58.399 | −6.336 | yes |
| O 45 | −0.64 | −124.454 | −118.128 | −6.325 | yes |
| B 13 | 0.64 | −34.588 | −28.273 | −6.315 | yes |
| B 14 | 0.65 | −34.886 | −28.486 | −6.400 | yes |
| B 15 | 0.67 | −34.756 | −28.419 | −6.338 | yes |
| O 46 | 0.78 | −124.582 | −118.270 | −6.312 | yes |
| O 47 | 0.78 | −124.677 | −118.315 | −6.361 | yes |
| O 48 | 0.79 | −124.610 | −118.221 | −6.389 | yes |
| O 49 | 0.88 | −125.256 | −118.768 | −6.488 | yes |
| O 50 | 0.90 | −124.632 | −118.342 | −6.290 | yes |
| O 51 | 0.95 | −124.358 | −118.134 | −6.224 | yes |
| O 52 | 1.72 | −125.752 | −119.329 | −6.423 | yes |
| O 53 | 1.73 | −125.725 | −119.253 | −6.472 | yes |
| O 54 | 1.74 | −125.752 | −119.341 | −6.412 | yes |
| B 16 | 1.99 | −35.148 | −28.732 | −6.417 | yes |
| B 17 | 2.00 | −34.948 | −28.662 | −6.286 | yes |
| B 18 | 2.01 | −34.959 | −28.589 | −6.370 | yes |
| B 19 | 2.07 | −34.891 | −28.628 | −6.263 | yes |
| B 20 | 2.07 | −34.861 | −28.612 | −6.249 | yes |
| B 21 | 2.08 | −35.267 | −28.734 | −6.533 | yes |
| O 55 | 2.31 | −125.588 | −119.328 | −6.260 |  |
| O 57 | 2.35 | −125.397 | −119.338 | −6.059 |  |
| O 56 | 2.37 | −125.438 | −119.243 | −6.195 |  |
| O 59 | 3.16 | −124.646 | −118.291 | −6.355 |  |
| O 58 | 3.18 | −124.523 | −118.146 | −6.377 |  |
| O 60 | 3.24 | −124.975 | −118.733 | −6.242 |  |
| O 63 | 3.28 | −124.518 | −118.300 | −6.218 |  |
| O 62 | 3.29 | −124.441 | −118.201 | −6.240 |  |
| O 61 | 3.34 | −125.109 | −118.260 | −6.848 |  |
| B 22 | 3.47 | −34.409 | −28.341 | −6.068 |  |
| B 23 | 3.54 | −34.292 | −28.323 | −5.968 |  |
| B 24 | 3.55 | −34.215 | −28.494 | −5.721 |  |
| Sr 69 | 4.56 | −65.506 | −58.512 | −6.994 |  |
| Sr 70 | 4.60 | −65.636 | −58.399 | −7.237 |  |
| Sn 72 | 4.68 | −86.330 | −79.736 | −6.594 |  |
| O 64 | 4.75 | −123.724 | −118.194 | −5.530 |  |
| O 66 | 4.79 | −122.594 | −118.128 | −4.466 |  |
| O 65 | 4.80 | −122.668 | −117.864 | −4.804 |  |

The 33 inner atoms' mean shift is −6.339 eV, with a scatter of 0.066 about a slope that, if it went on, would drop 0.09 eV from the middle to a side.

So the crystal's valence top lies at 5.027 + (−6.339) = −1.312 eV on the slab's zero. The ionisation energy is 4.733 − (−1.312) = 6.046 eV, as the mean of 7.38 below and 4.72 above. The electron affinity is that less the gap, 6.046 − 5.076 = 0.970 eV.

At each point of the relaxation the driver returned the mean vacuum level and the held cores' mean potential, in eV.

| Point | Vacuum | Cores | Difference |
| --- | --- | --- | --- |
| 1 | 4.723 | −87.264 | 91.987 |
| 2 | 4.733 | −87.280 | 92.013 |

For both energies the error in eV is 0.066 for the inner cores' scatter, 0.093 for the field inside, 0.026 for the last step of the relaxation and 0.000 for the mesh, which combine as √(0.066² + 0.093² + 0.026² + 0.000²) = 0.117, with the mesh's taken from (001). The slab's highest filled level lies 0.04 eV below the crystal's valence top. Within the atoms' spheres it is 69% O p, 25% Sn s and 3% Sn p, with 39% on the 61% of the atoms that lie within 2.5 Å of the outermost. The slab's lowest empty level lies 1.25 eV below the crystal's conduction bottom. Within the atoms' spheres it is 52% Sn p, 25% O p and 7% Sn s, with 97% on the 61% of the atoms that lie within 2.5 Å of the outermost.

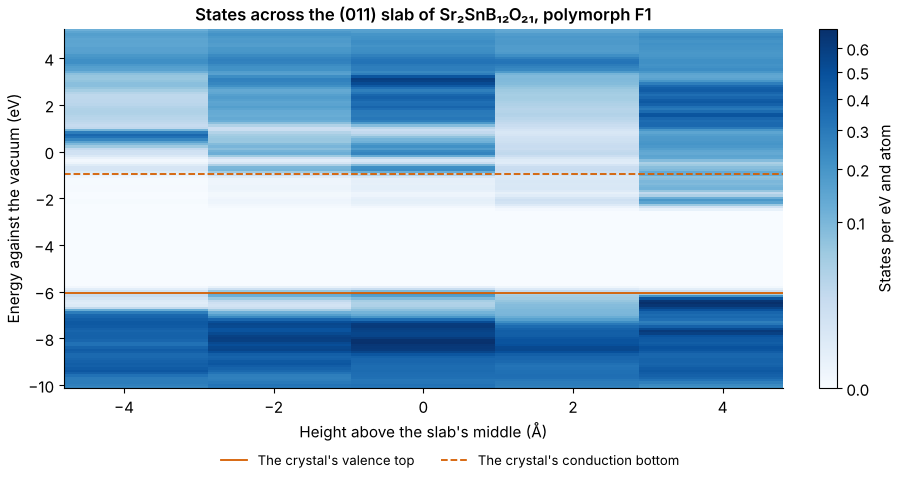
The density of states in slices across the (011) slab in r²SCAN+rVV10, counting only what lies within the atoms' spheres, with each atom shared between its two nearest slices. It comes from a 3×2×1 mesh with each level broadened by a Gaussian of 0.1 eV, so edges are blurred and a wide band can show false dips. The colour scale is stretched at its low end, so that faint states show.

These are the states per eV and atom near the edges, by slices of height in Å. Energies are in eV from the crystal's valence top.

| Energy | −4.8 to −2.9 | −2.9 to −1.0 | −1.0 to 1.0 | 1.0 to 2.9 | 2.9 to 4.8 |
| --- | --- | --- | --- | --- | --- |
| −2.44 | 0.434 | 0.560 | 0.612 | 0.540 | 0.472 |
| −2.24 | 0.332 | 0.508 | 0.643 | 0.497 | 0.448 |
| −2.04 | 0.383 | 0.588 | 0.672 | 0.481 | 0.444 |
| −1.84 | 0.408 | 0.577 | 0.561 | 0.423 | 0.487 |
| −1.64 | 0.390 | 0.480 | 0.573 | 0.424 | 0.623 |
| −1.44 | 0.439 | 0.533 | 0.621 | 0.360 | 0.408 |
| −1.24 | 0.449 | 0.502 | 0.519 | 0.226 | 0.280 |
| −1.04 | 0.391 | 0.243 | 0.198 | 0.125 | 0.376 |
| −0.84 | 0.290 | 0.117 | 0.109 | 0.099 | 0.389 |
| −0.64 | 0.026 | 0.017 | 0.055 | 0.091 | 0.567 |
| −0.44 | 0.003 | 0.014 | 0.040 | 0.079 | 0.689 |
| −0.24 | 0.010 | 0.062 | 0.093 | 0.056 | 0.471 |
| −0.04 | 0.021 | 0.130 | 0.185 | 0.045 | 0.059 |
| 0.16 | 0.002 | 0.013 | 0.019 | 0.004 | 0.002 |
| 0.36 | 0.000 | 0.000 | 0.000 | 0.000 | 0.000 |
| 0.56 | 0.000 | 0.000 | 0.000 | 0.000 | 0.000 |
| 0.76 | 0.000 | 0.000 | 0.000 | 0.000 | 0.000 |
| 0.96 | 0.000 | 0.000 | 0.000 | 0.000 | 0.000 |
| 3.56 | 0.000 | 0.000 | 0.000 | 0.000 | 0.001 |
| 3.76 | 0.000 | 0.000 | 0.001 | 0.004 | 0.062 |
| 3.96 | 0.000 | 0.000 | 0.002 | 0.014 | 0.193 |
| 4.16 | 0.000 | 0.000 | 0.000 | 0.003 | 0.043 |
| 4.36 | 0.000 | 0.000 | 0.001 | 0.004 | 0.066 |
| 4.56 | 0.000 | 0.001 | 0.002 | 0.006 | 0.105 |
| 4.76 | 0.000 | 0.000 | 0.002 | 0.007 | 0.098 |
| 4.96 | 0.000 | 0.003 | 0.007 | 0.005 | 0.078 |
| 5.16 | 0.005 | 0.056 | 0.123 | 0.015 | 0.133 |
| 5.36 | 0.008 | 0.101 | 0.222 | 0.018 | 0.082 |
| 5.56 | 0.001 | 0.008 | 0.018 | 0.003 | 0.046 |
| 5.76 | 0.001 | 0.014 | 0.030 | 0.008 | 0.142 |
| 5.96 | 0.011 | 0.120 | 0.257 | 0.025 | 0.136 |
| 6.16 | 0.023 | 0.082 | 0.175 | 0.018 | 0.169 |
| 6.36 | 0.096 | 0.089 | 0.181 | 0.018 | 0.202 |
| 6.56 | 0.255 | 0.065 | 0.104 | 0.013 | 0.186 |
| 6.76 | 0.374 | 0.051 | 0.040 | 0.008 | 0.168 |
| 6.96 | 0.108 | 0.017 | 0.016 | 0.009 | 0.194 |
| 7.16 | 0.022 | 0.039 | 0.087 | 0.018 | 0.369 |
| 7.36 | 0.029 | 0.123 | 0.281 | 0.027 | 0.351 |
| 7.56 | 0.035 | 0.126 | 0.291 | 0.036 | 0.477 |

## The hybrid's correction

A semilocal functional usually puts a crystal's filled levels too high and its gap too narrow. The effect of the hybrid HSE06 is found on a thin slab of 36 atoms cut on (001) and relaxed in PET-MAD, and on the crystal. Each is run in both functionals at one geometry, cutoff (500 eV) and mesh, so that those errors cancel. The slab gives the move of the valence top against the vacuum, and the crystal the change of the gap.

The thin slab in r²SCAN+rVV10, with its cycles, its levels at the two edges and its planar average:

```
       N       E                     dE             d eps       ncg     rms          rms(c)
DAV:   1    -0.364685762961E+03   -0.36469E+03   -0.80719E+00  1680   0.197E+01    0.976E+00
DAV:   2    -0.364687933704E+03   -0.21707E-02   -0.11109E+00  1635   0.476E+00    0.764E+00
DAV:   3    -0.364574167580E+03    0.11377E+00   -0.66467E-01  1725   0.568E+00    0.996E-01
DAV:   4    -0.364575583879E+03   -0.14163E-02   -0.11581E-01  1755   0.210E+00    0.927E-01
DAV:   5    -0.364554209993E+03    0.21374E-01   -0.57894E-02  1995   0.355E+00    0.572E-01
DAV:   6    -0.364555775957E+03   -0.15660E-02   -0.20032E-02  1680   0.862E-01    0.234E-01
DAV:   7    -0.364554986874E+03    0.78908E-03   -0.22136E-03  1920   0.380E-01    0.165E-01
DAV:   8    -0.364554382447E+03    0.60443E-03   -0.32662E-03  1890   0.888E-01    0.114E-01
DAV:   9    -0.364554635753E+03   -0.25331E-03   -0.21569E-03  1785   0.466E-01    0.134E-01
DAV:  10    -0.364554376885E+03    0.25887E-03   -0.26414E-03  1935   0.708E-01    0.755E-02
DAV:  11    -0.364554577702E+03   -0.20082E-03   -0.13814E-03  1710   0.290E-01    0.567E-02
DAV:  12    -0.364554698524E+03   -0.12082E-03   -0.61777E-04  1920   0.167E-01    0.334E-02
DAV:  13    -0.364554743491E+03   -0.44966E-04   -0.32131E-04  1515   0.163E-01    0.328E-02
DAV:  14    -0.364554825453E+03   -0.81962E-04   -0.21566E-04  1470   0.542E-02    0.159E-02
DAV:  15    -0.364554763993E+03    0.61460E-04   -0.13816E-04  1500   0.659E-02    0.175E-02
DAV:  16    -0.364554803870E+03   -0.39877E-04   -0.37149E-05  1080   0.542E-02    0.120E-02
DAV:  17    -0.364554788139E+03    0.15732E-04   -0.43248E-05  1275   0.350E-02    0.932E-03
DAV:  18    -0.364554875752E+03   -0.87614E-04   -0.18358E-05   990   0.425E-02    0.104E-02
DAV:  19    -0.364554927092E+03   -0.51340E-04   -0.18627E-05   930   0.366E-02    0.956E-03
DAV:  20    -0.364555046613E+03   -0.11952E-03   -0.81404E-06   900   0.240E-02    0.627E-03
DAV:  21    -0.364555150203E+03   -0.10359E-03   -0.13732E-05   915   0.315E-02    0.457E-03
DAV:  22    -0.364555218284E+03   -0.68081E-04   -0.10653E-05   915   0.302E-02    0.283E-03
DAV:  23    -0.364555227049E+03   -0.87655E-05   -0.37528E-06  1005   0.204E-02
   1 F= -.36455523E+03 E0= -.36455523E+03  d E =-.230707E-32

 k-point     4 :       0.5000    0.5000    0.0000
  band No.  band energies     occupation 
     96      -3.0018      2.00000
     97      -2.9072      2.00000
     98      -2.7723      2.00000
     99       1.3754      0.00000
    100       2.4249      0.00000
    101       2.7959      0.00000

 k-point     3 :       0.0000    0.5000    0.0000
  band No.  band energies     occupation 
     96      -3.0554      2.00000
     97      -2.9853      2.00000
     98      -2.8361      2.00000
     99       1.3295      0.00000
    100       2.5202      0.00000
    101       2.5858      0.00000

−10.95 4.496; −10.45 4.496; −9.95 4.497; −9.45 4.497; −8.95 4.497; −8.45 4.498; −7.95 4.498; −7.45 4.499; −6.95 4.499; −6.45 4.499; −5.95 4.494; −5.45 4.465; −4.95 4.289; −4.45 3.178; −3.95 −2.022; −3.45 −8.821; −2.95 −14.549; −2.45 −8.687; −1.95 −2.300; −1.45 −3.246; −0.95 −7.270; −0.45 −12.706; 0.05 −11.214; 0.55 −5.119; 1.05 −2.438; 1.55 −5.059; 2.05 −8.087; 2.55 −15.756; 3.05 −8.701; 3.55 −2.147; 4.05 2.380; 4.55 3.414; 5.05 3.602; 5.55 3.637; 6.05 3.645; 6.55 3.647; 7.05 3.648; 7.55 3.649; 8.05 3.649; 8.55 3.649; 9.05 3.649; 9.55 3.649; 10.05 3.649; 10.55 3.649; 11.05 3.649
```

The crystal in r²SCAN+rVV10:

```
       N       E                     dE             d eps       ncg     rms          rms(c)
DAV:   1    -0.369581452201E+03   -0.36958E+03   -0.67196E+00  3720   0.255E+01    0.971E+00
DAV:   2    -0.369566376198E+03    0.15076E-01   -0.46280E-01  4350   0.530E+00    0.588E+00
DAV:   3    -0.369576446444E+03   -0.10070E-01   -0.23736E-01  4335   0.531E+00    0.114E+00
DAV:   4    -0.369568193762E+03    0.82527E-02   -0.28784E-02  4545   0.179E+00    0.438E-01
DAV:   5    -0.369566937734E+03    0.12560E-02   -0.88907E-03  4710   0.946E-01    0.403E-01
DAV:   6    -0.369566797342E+03    0.14039E-03   -0.16730E-03  4965   0.390E-01    0.127E-01
DAV:   7    -0.369566753630E+03    0.43712E-04   -0.17100E-04  4275   0.143E-01    0.282E-02
DAV:   8    -0.369566741040E+03    0.12590E-04   -0.16174E-05  2715   0.373E-02    0.349E-02
DAV:   9    -0.369566715908E+03    0.25132E-04   -0.19235E-05  2580   0.549E-02    0.316E-03
DAV:  10    -0.369566717502E+03   -0.15936E-05   -0.39007E-06  2145   0.210E-02
   1 F= -.36956672E+03 E0= -.36956672E+03  d E =-.102745E-31

 k-point     9 :       0.3333    0.3333    0.5000
  band No.  band energies     occupation 
     96       3.8248      2.00000
     97       3.9502      2.00000
     98       5.0106      2.00000
     99      10.3216      0.00000
    100      10.9629      0.00000
    101      11.4171      0.00000

 k-point     8 :       0.0000    0.3333    0.5000
  band No.  band energies     occupation 
     96       3.8352      2.00000
     97       3.9734      2.00000
     98       4.9374      2.00000
     99      10.2107      0.00000
    100      10.9549      0.00000
    101      11.6218      0.00000
```

The thin slab in HSE06, with its cycles, its levels at the two edges and its planar average:

```
       N       E                     dE             d eps       ncg     rms          rms(c)
DAV:   1    -0.344837739016E+03   -0.34484E+03   -0.57888E+00  1650   0.197E+01    0.345E+00
DAV:   2    -0.344908077473E+03   -0.70338E-01   -0.43996E-01  1785   0.328E+00    0.212E+00
DAV:   3    -0.344849895900E+03    0.58182E-01   -0.93394E-02  1935   0.276E+00    0.875E-01
DAV:   4    -0.344849475544E+03    0.42036E-03   -0.16635E-02  1755   0.592E-01    0.817E-01
DAV:   5    -0.344857280403E+03   -0.78049E-02   -0.81466E-02  1905   0.202E+00    0.105E+00
DAV:   6    -0.344843465451E+03    0.13815E-01   -0.21415E-02  1965   0.134E+00    0.338E-01
DAV:   7    -0.344843072054E+03    0.39340E-03   -0.17627E-02  2070   0.841E-01    0.719E-02
DAV:   8    -0.344843711011E+03   -0.63896E-03   -0.15588E-03  1725   0.173E-01    0.905E-02
DAV:   9    -0.344843828748E+03   -0.11774E-03   -0.27406E-04  1830   0.789E-02    0.101E-01
DAV:  10    -0.344843650675E+03    0.17807E-03   -0.11424E-03  1875   0.258E-01    0.417E-02
DAV:  11    -0.344843733177E+03   -0.82502E-04   -0.43545E-04  1695   0.921E-02    0.493E-02
DAV:  12    -0.344843707457E+03    0.25720E-04   -0.36615E-05  1695   0.600E-02    0.330E-02
DAV:  13    -0.344843697720E+03    0.97371E-05   -0.47954E-05  1860   0.442E-02    0.171E-02
DAV:  14    -0.344843705058E+03   -0.73379E-05   -0.13751E-05  1155   0.265E-02    0.122E-02
DAV:  15    -0.344843721239E+03   -0.16181E-04   -0.52439E-05  1725   0.512E-02    0.103E-02
DAV:  16    -0.344843728860E+03   -0.76206E-05   -0.18123E-05  1395   0.253E-02    0.151E-02
DAV:  17    -0.344843728497E+03    0.36282E-06   -0.39486E-06   930   0.216E-02
   1 F= -.34484373E+03 E0= -.34484373E+03  d E =-.113735E-31

 k-point     4 :       0.5000    0.5000    0.0000
  band No.  band energies     occupation 
     96      -3.8278      2.00000
     97      -3.6245      2.00000
     98      -3.5001      2.00000
     99       1.6219      0.00000
    100       2.6138      0.00000
    101       3.0040      0.00000

 k-point     3 :       0.0000    0.5000    0.0000
  band No.  band energies     occupation 
     96      -3.8336      2.00000
     97      -3.7013      2.00000
     98      -3.5986      2.00000
     99       1.5600      0.00000
    100       2.7171      0.00000
    101       2.7811      0.00000

−10.95 4.529; −10.45 4.529; −9.95 4.529; −9.45 4.529; −8.95 4.529; −8.45 4.528; −7.95 4.528; −7.45 4.528; −6.95 4.527; −6.45 4.525; −5.95 4.519; −5.45 4.489; −4.95 4.314; −4.45 3.212; −3.95 −1.967; −3.45 −8.734; −2.95 −14.454; −2.45 −8.605; −1.95 −2.245; −1.45 −3.204; −0.95 −7.206; −0.45 −12.622; 0.05 −11.137; 0.55 −5.072; 1.05 −2.427; 1.55 −5.054; 2.05 −8.060; 2.55 −15.729; 3.05 −8.691; 3.55 −2.179; 4.05 2.318; 4.55 3.340; 5.05 3.525; 5.55 3.560; 6.05 3.568; 6.55 3.570; 7.05 3.570; 7.55 3.571; 8.05 3.571; 8.55 3.571; 9.05 3.571; 9.55 3.571; 10.05 3.571; 10.55 3.571; 11.05 3.571
```

The crystal in HSE06:

```
       N       E                     dE             d eps       ncg     rms          rms(c)
DAV:   1    -0.348441206311E+03   -0.34844E+03   -0.50654E+00  4144   0.230E+01    0.348E+00
DAV:   2    -0.348521173002E+03   -0.79967E-01   -0.62199E-01  4824   0.486E+00    0.221E+00
DAV:   3    -0.348452369279E+03    0.68804E-01   -0.12277E-01  5056   0.493E+00    0.855E-01
DAV:   4    -0.348454651326E+03   -0.22820E-02   -0.24687E-02  4576   0.717E-01    0.800E-01
DAV:   5    -0.348460364100E+03   -0.57128E-02   -0.61580E-02  4776   0.230E+00    0.903E-01
DAV:   6    -0.348450263278E+03    0.10101E-01   -0.13835E-02  4936   0.169E+00    0.387E-01
DAV:   7    -0.348448862964E+03    0.14003E-02   -0.13693E-02  5000   0.105E+00    0.919E-02
DAV:   8    -0.348449779667E+03   -0.91670E-03   -0.47343E-03  5024   0.435E-01    0.126E-01
DAV:   9    -0.348449845655E+03   -0.65988E-04   -0.22594E-04  5144   0.115E-01    0.141E-01
DAV:  10    -0.348449569086E+03    0.27657E-03   -0.38960E-04  4800   0.192E-01    0.862E-02
DAV:  11    -0.348449477975E+03    0.91111E-04   -0.10864E-03  5016   0.302E-01    0.285E-02
DAV:  12    -0.348449496363E+03   -0.18388E-04   -0.75724E-05  3832   0.855E-02    0.132E-02
DAV:  13    -0.348449495555E+03    0.80751E-06   -0.32638E-05  3832   0.398E-02
   1 F= -.34844950E+03 E0= -.34844950E+03  d E =-.178803E-30

 k-point     9 :       0.3333    0.3333    0.5000
  band No.  band energies     occupation 
     96       2.9276      2.00000
     97       3.0480      2.00000
     98       4.4235      2.00000
     99      10.5741      0.00000
    100      11.2123      0.00000
    101      11.6467      0.00000

 k-point     8 :       0.0000    0.3333    0.5000
  band No.  band energies     occupation 
     96       2.9348      2.00000
     97       3.0832      2.00000
     98       4.3500      2.00000
     99      10.4627      0.00000
    100      11.2018      0.00000
    101      11.8684      0.00000
```

| eV | r²SCAN+rVV10 | HSE06 |
| --- | --- | --- |
| Slab (2×2×1): vacuum level | 4.072 | 4.050 |
| Slab: highest filled level | −2.772 | −3.500 |
| Slab: their difference | 6.844 | 7.550 |
| Crystal (3×3×2): highest filled level | 5.011 | 4.423 |
| Crystal: lowest empty level | 10.211 | 10.463 |
| Crystal: gap on that mesh | 5.200 | 6.040 |

HSE06 changes the ionisation energy by 7.550 − 6.844 = +0.706 eV, and the gap by +0.840 eV, to 5.92. The electron affinity therefore changes by −0.134 eV. These changes are applied to every face, which assumes that the thin slab's levels respond as the crystal's do. As a test, the thin slab's own gap goes from 4.101 to 5.060 eV, a change that differs from the crystal's by 0.119 eV. That is taken as the error of the shift, though it tests the gap and not the valence top alone.

## The alignment

| Face | Ionisation energy, r²SCAN+rVV10 (eV) | Electron affinity (eV) | Ionisation energy, shifted by HSE06 (eV) | Electron affinity (eV) |
| --- | --- | --- | --- | --- |
| (011) | 6.05 | 0.97 | 6.75 | 0.84 |

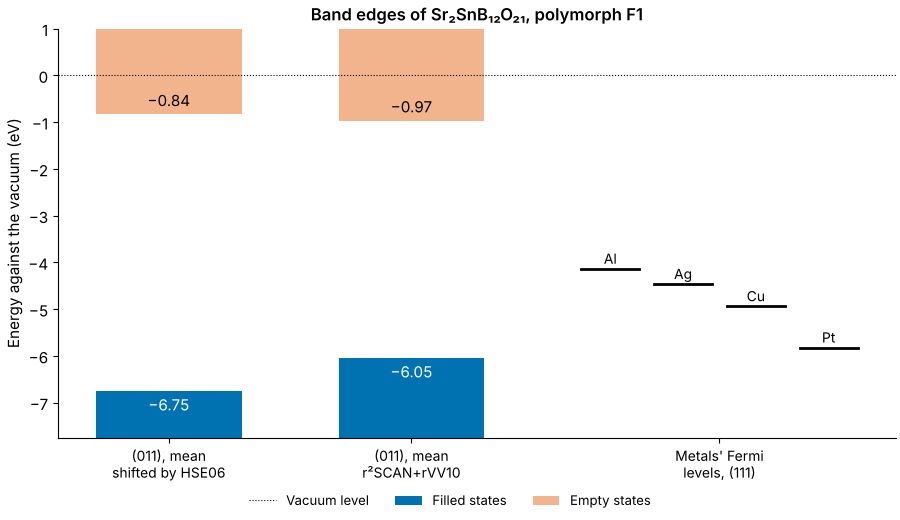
The band edges against the vacuum, face by face, beside the Fermi levels of metals as calculated in r²SCAN+rVV10. A mean is that of a slab's two unlike sides.

In r²SCAN+rVV10 the (011) slab has an empty level 1.25 eV below the conduction bottom, with 97% of it on the outer 54% of the atoms.

By the Schottky–Mott rule a metal of work function Φ has a barrier of Φ less the affinity for electrons, and of the ionisation energy less Φ for holes. A negative barrier means that carriers spill in. Real interfaces have states of their own, which draw the barriers toward a common value. The metals' work functions come from (111) slabs, calculated in r²SCAN+rVV10 by the same method. For each, the Fermi level and the planar average were:

```
Al, 9 layers, 20×20×1 mesh

 E-fermi :   4.0038     XC(G=0):  -7.6679     alpha+bet : -9.9940

−14.64 8.146; −13.14 8.146; −11.64 8.032; −10.14 3.371; −8.64 −3.695; −7.14 −11.490; −5.64 3.044; −4.14 −6.661; −2.64 −9.401; −1.14 3.188; 0.36 −9.142; 1.86 −6.858; 3.36 3.047; 4.86 −11.383; 6.36 −4.547; 7.86 2.814; 9.36 −13.411; 10.86 7.278; 12.36 8.130; 13.86 8.147; 15.36 8.145
```

So Al has 8.146 − (4.004) = 4.14 eV.

```
Ag, 9 layers, 20×20×1 mesh

 E-fermi :   3.0705     XC(G=0):  -8.9833     alpha+bet : -6.3007

−15.12 7.538; −13.62 7.537; −12.12 7.489; −10.62 5.384; −9.12 −10.134; −7.62 −4.396; −6.12 2.654; −4.62 −13.264; −3.12 0.235; −1.62 −0.237; −0.12 −13.071; 1.38 2.918; 2.88 −5.026; 4.38 −9.917; 5.88 3.656; 7.38 −9.875; 8.88 −4.741; 10.38 3.585; 11.88 7.450; 13.38 7.536; 14.88 7.538
```

So Ag has 7.538 − (3.070) = 4.47 eV.

```
Cu, 10 layers, 22×22×1 mesh

 E-fermi :   1.7365     XC(G=0):  -9.4817     alpha+bet : -7.3724

−14.81 6.679; −13.31 6.674; −11.81 6.627; −10.31 4.255; −8.81 −5.879; −7.31 −8.695; −5.81 −1.137; −4.31 0.255; −2.81 −7.567; −1.31 −7.301; 0.19 0.661; 1.69 −1.623; 3.19 −9.003; 4.69 −5.147; 6.19 1.355; 7.69 −3.765; 9.19 −9.046; 10.69 5.743; 12.19 6.656; 13.69 6.675; 15.19 6.680
```

So Cu has 6.679 − (1.736) = 4.94 eV.

```
Pt, 9 layers, 20×20×1 mesh

 E-fermi :   4.3449     XC(G=0): -10.1580     alpha+bet : -9.2344

−14.69 10.172; −13.19 10.170; −11.69 10.127; −10.19 6.765; −8.69 −10.223; −7.19 −10.721; −5.69 3.965; −4.19 −12.144; −2.69 −10.215; −1.19 3.995; 0.31 −12.902; 1.81 −9.117; 3.31 3.831; 4.81 −13.684; 6.31 −8.427; 7.81 4.113; 9.31 −14.334; 10.81 9.616; 12.31 10.164; 13.81 10.171; 15.31 10.172
```

So Pt has 10.172 − (4.345) = 5.83 eV.

The barriers are those on (011), as the mean of its two sides, in the HSE06-shifted levels, whose ionisation energy is 6.75 eV and affinity 0.84 eV.

| Metal | Φ on (111) (eV) | Barrier for electrons (eV) | Barrier for holes (eV) |
| --- | --- | --- | --- |
| Al | 4.14 | 3.31 | 2.61 |
| Ag | 4.47 | 3.63 | 2.28 |
| Cu | 4.94 | 4.11 | 1.81 |
| Pt | 5.83 | 4.99 | 0.92 |

## Wall times

VASP, r²SCAN+rVV10: the crystal of 36 atoms on a 4×4×3 mesh took 6 minutes on a machine with 16 CPU cores. VASP, HSE06 and r²SCAN+rVV10 together: the crystal of 36 atoms on a 3×3×2 mesh took 37 minutes on a machine with 60 CPU cores. VASP, HSE06 and r²SCAN+rVV10 together: the thin slab of 36 atoms on a 2×2×1 mesh took 11 minutes on a machine with 60 CPU cores.

## Result

On (011), the lowest of the faces that give band edges in DFT, the ionisation energy is 6.75 ± 0.17 eV and the electron affinity 0.84 ± 0.17 eV in the HSE06-shifted levels, with a gap of 5.92 eV. These are the means of its two unlike sides. The error in eV is 0.066 for the inner cores' scatter, 0.093 for the field inside, 0.026 for the last step of the relaxation, 0.000 for the mesh and 0.119 for the hybrid's shift, which combine as √(0.066² + 0.093² + 0.026² + 0.000² + 0.119²) = 0.167, and leaves out the functional's own. In r²SCAN+rVV10 they are 6.05 and 0.97 eV, which shows how much the functional matters.

By the Schottky–Mott rule, which ignores the interface's own states, the barrier for electrons from Al is 3.31 eV, and that for holes from Pt is 0.92 eV. Water's redox levels weren't simulated, so nothing is claimed about splitting it.

## Limits

The faces are clean and in vacuum. Water, adsorbates or another termination add dipoles, which would move these levels. Spin–orbit coupling is left out, and would move an edge that lies on a heavy element. (001) gives no band edges, since its two sides differ, and its middle holds a field of about 0.3 V/Å, in a slab 16 Å thick. (101) gives no band edges, since its two sides differ, and its middle holds a field of about 0.3 V/Å, in a slab 12 Å thick.

## Warnings and later runs

These are from the report's output for this calculation, and apply here too.

HSE06's shift comes from a thin slab of (001), a face whose full slab holds an electric field, so it is less sure on the other faces than the ± says.
